# Polymorphs under pressure: Zn3Ag2As2O9, polymorph S1

DFT here is VASP in r²SCAN+rVV10.

The nominal charges in Zn3Ag2As2O9 are Zn +2, Ag +1, As +5 and O -2.

## The polymorphs of Zn3Ag2As2O9 under pressure

Pressure favours the denser polymorph, since its free energy rises at a rate equal to its volume. All are counted from S1, which has the lowest free energy at 300 K among those calculated in DFT, though it need not have the lowest static energy. To first order, one that lies ΔF above it and differs in volume by ΔV overtakes it at P = −ΔF/ΔV, where one GPa times one Å³ is 6.2415 meV. The static energy ΔE gives a second estimate, without vibrations or the orderings' entropy.

No new runs are needed for this. A static energy is that of the polymorph's lowest state, as it was relaxed for the ranking in r²SCAN+rVV10, with no spin–orbit coupling, and a volume is the mean over its states by their shares at 300 K. The free energies are those of the polymorphs' ranking, which adds the learned potential's harmonic vibrations and the orderings' entropy to DFT's energies. A relaxation settles a volume only roughly, so a ΔV within a chosen 0.5%, here 0.063 Å³/atom, is taken to leave the crossing unresolved.

| polymorph | volume (Å³/atom) | ΔV (Å³/atom) | ΔF at 300 K (meV/atom) | static ΔE (meV/atom) | crossing at 300 K (GPa) | static crossing (GPa) |
| --- | --- | --- | --- | --- | --- | --- |
| S1 | 12.565 | 0.000 | 0.00 | 0.00 | — | — |
| F2 | 12.607 | +0.042 | +2.62 | +3.54 | unresolved | unresolved |
| F2-2 | 12.528 | -0.037 | +4.33 | +5.25 | unresolved | unresolved |
| S17 | 12.516 | -0.049 | +4.83 | +5.60 | unresolved | unresolved |
| S13 | 12.923 | +0.358 | +10.22 | +10.25 | none | none |
| S23 | 12.815 | +0.250 | +11.75 | +10.94 | none | none |
| F3 | 12.891 | +0.326 | +13.03 | +12.66 | none | none |
| S16 | 13.187 | +0.622 | +14.23 | +12.22 | none | none |
| S81 | 14.010 | +1.445 | +25.85 | +27.99 | none | none |
| S54 | 13.915 | +1.350 | +26.36 | +26.58 | none | none |
| S90 | 13.992 | +1.427 | +27.02 | +29.10 | none | none |
| S82 | 14.108 | +1.543 | +27.79 | +29.99 | none | none |

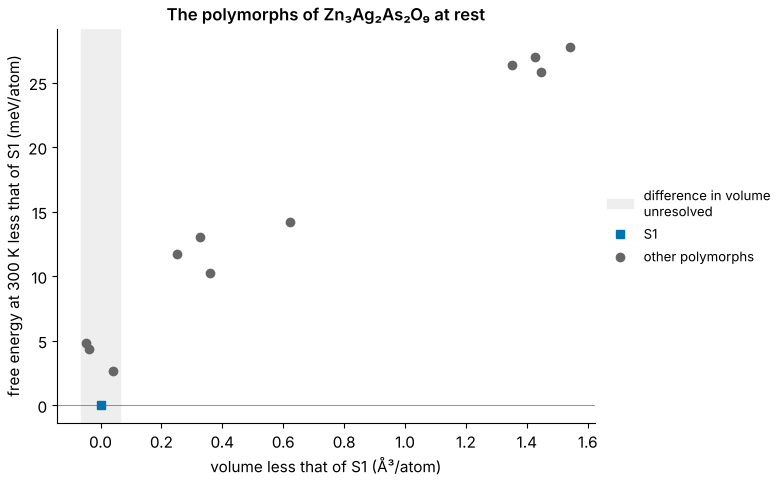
Each polymorph's free energy at 300 K against its static volume, both counted from those of S1. Pressure favours the points to the left.

First order neglects that two polymorphs may compress differently, so it holds only at a pressure that is small beside the bulk modulus. That of S1 is 74.8 GPa, and the order is followed to a fifth of it, 15.0 GPa. No polymorph that is more than 0.5% denser overtakes S1 at 300 K up to 15.0 GPa. Allowing for a volume that is up to 0.063 Å³/atom smaller than calculated, F2-2 and S17 might overtake S1 below 15.0 GPa.

### How far to trust it

The thermal terms are the learned potential's and harmonic, which is poor for a polymorph with soft modes, and nothing here measures their error. The volumes are static ones at rest, so thermal expansion is left out. Only polymorphs that were calculated in DFT are compared, so a denser one that is high at rest would be missed, and so would decomposition into other compounds.
